# The melt: density, structure, diffusion, conductivity and viscosity: SrLi2ThO4, polymorph F1

The nominal charges in SrLi2ThO4 are Sr +2, Li +1, Th +4 and O -2.

Classical molecular dynamics of the melt in the open learned potential PET-MAD (pet-mad-s v1.6.0), which learned r²SCAN, with diffusion from mean squared displacements and viscosity from the Green–Kubo relation. A melt has no memory of a polymorph, so this holds for the composition. The box holds 128 atoms for 41 ps, so the melt cannot part into two liquids or lose a gas as a real one might, and diffusion in so small a box is somewhat too slow. The nuclei are classical, and the potential has no explicit electrons. PET-MAD has no spin–orbit coupling, and no bar covers that. The atomic mass is taken as 232 for Th, and the heat and damage of radioactive decay are left out.

A box of 128 atoms was melted at 2280 K and drawn out into a cube. Copies were run at 1.05, 1.2 and 1.35 times 1660 K, from which a slab of polymorph F1 showed signs of melting beside its melt in the runs on the crystal. The melting point may lie well below that. Each settled for 6 ps and was measured for 10 ps at zero pressure, and then ran for 25 ps at its mean volume with a weak thermostat. The time step was 2 fs.

A run is left out if it swelled to over 2.5 times the volume of the crystal at rest, as when something boils off, or if its volume drifted steadily by over 6% from the first three tenths of the measured stretch to the last three. So is any run hotter than one that swelled.

| T (K) | Volume over the crystal's | Drift (%) | Kept |
| --- | --- | --- | --- |
| 1740 | 1.24 ± 0.02 | -2.3 | yes |
| 1990 | 1.29 ± 0.02 | -3.6 | yes |
| 2240 | 1.33 ± 0.02 | 0.0 | yes |

At 1990 K the volume still changed by over 3%, so the values there are rough.

## Density and heat capacity

The enthalpy is measured from the crystal at rest, whose volume is 12.89 Å³ per atom. Errors are from five blocks, and are doubled, since a melt's blocks are correlated. The density is 1.66054 × 49.692/V, where 49.692 is the mean atomic mass.

| T set (K) | T found (K) | Enthalpy (meV/atom) | V (Å³/atom) | Density (g/cm³) |
| --- | --- | --- | --- | --- |
| 1740 | 1732 | 631.1 ± 11.1 | 15.93 ± 0.25 | 5.179 ± 0.082 |
| 1990 | 1992 | 735.6 ± 18.0 | 16.66 ± 0.26 | 4.952 ± 0.078 |
| 2240 | 2210 | 813.7 ± 17.6 | 17.10 ± 0.25 | 4.826 ± 0.069 |

A melt that is still settling, or boiling, shows a drift. These are successive tenths of each measured stretch, as the enthalpy and V.

| Tenth | 1740 K | 1990 K | 2240 K |
| --- | --- | --- | --- |
| 1 | 639.0, 15.99 | 732.0, 16.60 | 815.4, 17.21 |
| 2 | 623.0, 15.99 | 715.6, 17.19 | 808.2, 16.42 |
| 3 | 661.3, 15.99 | 735.3, 16.98 | 820.2, 16.98 |
| 4 | 621.9, 15.78 | 715.1, 16.82 | 830.5, 17.55 |
| 5 | 621.0, 16.15 | 736.9, 16.87 | 863.9, 17.57 |
| 6 | 645.1, 16.26 | 735.8, 16.82 | 817.6, 17.33 |
| 7 | 628.5, 16.31 | 720.4, 16.44 | 785.2, 17.33 |
| 8 | 592.4, 15.91 | 724.0, 16.25 | 806.2, 16.95 |
| 9 | 615.6, 15.40 | 765.8, 16.26 | 788.8, 16.63 |
| 10 | 663.5, 15.55 | 774.6, 16.43 | 800.6, 17.04 |

A straight line's slope is Σ (T − T̄) y / Σ (T − T̄)², with the temperatures found, and its error is from the points' errors or their scatter, whichever is larger. With y = ln V the expansion is 17.02/114536 = 149 ± 45 × 10⁻⁶/K, and with y the enthalpy the heat capacity is 43808/114536 = 0.3825 meV/K per atom, or 4.44 ± 0.50 k.

## Structure

g(r) is the density of one element's atoms at a distance r from another's, over their mean density. It was gathered in steps of 0.05 Å, and is printed in steps of 0.1 Å from the first that isn't empty.

At 1740 K:

| r (Å) | Li–Li | Li–O | Li–Sr | Li–Th | O–O | O–Sr | O–Th | Sr–Sr | Sr–Th | Th–Th |
| --- | --- | --- | --- | --- | --- | --- | --- | --- | --- | --- |
| 1.45 | 0 | 0.02 | 0 | 0 | 0 | 0 | 0 | 0 | 0 | 0 |
| 1.55 | 0 | 0.33 | 0 | 0 | 0 | 0 | 0 | 0 | 0 | 0 |
| 1.65 | 0 | 1.44 | 0 | 0 | 0 | 0 | 0 | 0 | 0 | 0 |
| 1.75 | 0.06 | 2.81 | 0 | 0 | 0 | 0 | 0 | 0 | 0 | 0 |
| 1.85 | 0.12 | 3.35 | 0 | 0 | 0 | 0 | 0.01 | 0 | 0 | 0 |
| 1.95 | 0.38 | 3.24 | 0 | 0 | 0 | 0.01 | 0.35 | 0 | 0 | 0 |
| 2.05 | 0.71 | 2.67 | 0 | 0 | 0 | 0.14 | 1.81 | 0 | 0 | 0 |
| 2.15 | 1.10 | 2.03 | 0.01 | 0 | 0 | 0.75 | 4.45 | 0 | 0 | 0 |
| 2.25 | 1.28 | 1.41 | 0.01 | 0 | 0 | 1.81 | 5.43 | 0 | 0 | 0 |
| 2.35 | 1.71 | 1.19 | 0.07 | 0.01 | 0.03 | 2.98 | 4.90 | 0 | 0 | 0 |
| 2.45 | 1.92 | 0.88 | 0.24 | 0.03 | 0.08 | 3.24 | 3.74 | 0 | 0 | 0 |
| 2.55 | 1.86 | 0.72 | 0.33 | 0.17 | 0.23 | 2.93 | 2.23 | 0 | 0 | 0 |
| 2.65 | 1.78 | 0.61 | 0.67 | 0.33 | 0.45 | 2.51 | 1.38 | 0 | 0 | 0 |
| 2.75 | 1.72 | 0.47 | 1.10 | 0.65 | 0.82 | 1.69 | 0.85 | 0 | 0 | 0 |
| 2.85 | 1.50 | 0.50 | 1.53 | 1.20 | 1.24 | 1.47 | 0.55 | 0.05 | 0 | 0 |
| 2.95 | 1.36 | 0.52 | 1.56 | 1.73 | 1.59 | 1.05 | 0.38 | 0.05 | 0.01 | 0 |
| 3.05 | 1.31 | 0.52 | 2.05 | 1.96 | 1.76 | 0.94 | 0.28 | 0.26 | 0.03 | 0 |
| 3.15 | 1.16 | 0.55 | 1.94 | 2.04 | 1.98 | 0.78 | 0.26 | 0.46 | 0.10 | 0 |
| 3.25 | 1.12 | 0.59 | 1.78 | 2.32 | 1.88 | 0.66 | 0.29 | 0.76 | 0.48 | 0.02 |
| 3.35 | 1.11 | 0.59 | 1.86 | 2.15 | 1.84 | 0.67 | 0.24 | 1.16 | 0.77 | 0.21 |
| 3.45 | 0.99 | 0.68 | 1.69 | 2.07 | 1.73 | 0.49 | 0.23 | 1.30 | 1.24 | 0.57 |
| 3.55 | 0.90 | 0.74 | 1.39 | 1.84 | 1.56 | 0.46 | 0.26 | 1.55 | 2.27 | 1.15 |
| 3.65 | 0.92 | 0.87 | 1.41 | 1.67 | 1.39 | 0.49 | 0.24 | 1.60 | 2.58 | 1.89 |
| 3.75 | 0.91 | 0.92 | 1.42 | 1.51 | 1.25 | 0.53 | 0.37 | 1.95 | 2.66 | 2.12 |
| 3.85 | 0.76 | 0.92 | 1.05 | 1.40 | 1.12 | 0.53 | 0.38 | 1.73 | 2.94 | 2.30 |
| 3.95 | 0.83 | 0.98 | 0.99 | 1.31 | 1.00 | 0.60 | 0.44 | 1.73 | 2.93 | 2.04 |
| 4.05 | 0.79 | 1.06 | 0.91 | 1.14 | 0.96 | 0.64 | 0.56 | 1.62 | 2.29 | 1.79 |
| 4.15 | 0.67 | 1.11 | 0.92 | 0.99 | 0.89 | 0.75 | 0.56 | 1.09 | 2.02 | 1.63 |
| 4.25 | 0.67 | 1.16 | 0.92 | 1.00 | 0.82 | 0.77 | 0.77 | 1.31 | 1.67 | 1.33 |
| 4.35 | 0.75 | 1.16 | 0.88 | 0.89 | 0.85 | 0.88 | 0.93 | 1.16 | 1.64 | 1.14 |
| 4.45 | 0.76 | 1.19 | 0.77 | 0.77 | 0.88 | 0.94 | 1.02 | 0.76 | 1.44 | 1.03 |
| 4.55 | 0.78 | 1.22 | 0.78 | 0.65 | 0.80 | 1.03 | 1.13 | 0.97 | 1.27 | 0.82 |
| 4.65 | 0.76 | 1.27 | 0.75 | 0.66 | 0.83 | 1.08 | 1.28 | 0.68 | 1.08 | 0.78 |
| 4.75 | 0.79 | 1.23 | 0.78 | 0.61 | 0.80 | 1.11 | 1.36 | 0.77 | 0.85 | 0.64 |
| 4.85 | 0.93 | 1.21 | 0.68 | 0.60 | 0.80 | 1.25 | 1.39 | 0.68 | 0.79 | 0.57 |
| 4.95 | 0.94 | 1.19 | 0.70 | 0.68 | 0.75 | 1.25 | 1.40 | 0.71 | 0.74 | 0.39 |
| 5.05 | 0.83 | 1.14 | 0.75 | 0.66 | 0.77 | 1.25 | 1.47 | 0.60 | 0.70 | 0.50 |
| 5.15 | 0.92 | 1.20 | 0.80 | 0.69 | 0.76 | 1.32 | 1.37 | 0.66 | 0.61 | 0.36 |
| 5.25 | 0.96 | 1.05 | 0.83 | 0.79 | 0.82 | 1.30 | 1.32 | 0.72 | 0.59 | 0.47 |
| 5.35 | 1.03 | 1.05 | 0.81 | 0.77 | 0.81 | 1.31 | 1.29 | 0.66 | 0.53 | 0.39 |
| 5.45 | 0.99 | 1.01 | 0.92 | 0.90 | 0.86 | 1.25 | 1.27 | 0.75 | 0.60 | 0.45 |
| 5.55 | 1.06 | 0.96 | 0.92 | 0.92 | 0.87 | 1.20 | 1.20 | 0.72 | 0.64 | 0.53 |
| 5.65 | 1.09 | 0.92 | 0.96 | 1.03 | 0.96 | 1.23 | 1.12 | 0.74 | 0.60 | 0.61 |
| 5.75 | 1.11 | 0.93 | 1.00 | 1.06 | 1.02 | 1.16 | 1.03 | 0.79 | 0.69 | 0.72 |
| 5.85 | 1.15 | 0.90 | 1.11 | 1.06 | 1.07 | 1.05 | 1.01 | 0.80 | 0.72 | 0.67 |
| 5.95 | 1.06 | 0.88 | 1.09 | 1.05 | 1.08 | 1.04 | 0.99 | 0.68 | 0.79 | 0.94 |

At 1990 K:

| r (Å) | Li–Li | Li–O | Li–Sr | Li–Th | O–O | O–Sr | O–Th | Sr–Sr | Sr–Th | Th–Th |
| --- | --- | --- | --- | --- | --- | --- | --- | --- | --- | --- |
| 1.45 | 0 | 0.05 | 0 | 0 | 0 | 0 | 0 | 0 | 0 | 0 |
| 1.55 | 0.02 | 0.52 | 0 | 0 | 0 | 0 | 0 | 0 | 0 | 0 |
| 1.65 | 0 | 1.49 | 0 | 0 | 0 | 0 | 0 | 0 | 0 | 0 |
| 1.75 | 0.05 | 2.72 | 0 | 0 | 0 | 0 | 0 | 0 | 0 | 0 |
| 1.85 | 0.19 | 3.32 | 0 | 0 | 0 | 0 | 0.04 | 0 | 0 | 0 |
| 1.95 | 0.28 | 3.16 | 0 | 0 | 0 | 0.05 | 0.45 | 0 | 0 | 0 |
| 2.05 | 0.66 | 2.57 | 0 | 0 | 0 | 0.27 | 2.22 | 0 | 0 | 0 |
| 2.15 | 1.02 | 1.87 | 0.02 | 0 | 0 | 1.02 | 4.53 | 0 | 0 | 0 |
| 2.25 | 1.22 | 1.47 | 0.02 | 0.01 | 0 | 1.98 | 5.75 | 0 | 0 | 0 |
| 2.35 | 1.54 | 1.07 | 0.08 | 0.02 | 0.03 | 2.92 | 4.66 | 0 | 0 | 0 |
| 2.45 | 1.67 | 0.88 | 0.21 | 0.04 | 0.13 | 3.14 | 3.38 | 0 | 0 | 0 |
| 2.55 | 1.76 | 0.73 | 0.46 | 0.15 | 0.26 | 2.81 | 2.38 | 0 | 0 | 0 |
| 2.65 | 1.78 | 0.59 | 0.75 | 0.34 | 0.48 | 2.20 | 1.43 | 0 | 0 | 0 |
| 2.75 | 1.50 | 0.61 | 1.06 | 0.69 | 0.82 | 1.86 | 0.83 | 0.03 | 0 | 0 |
| 2.85 | 1.53 | 0.58 | 1.42 | 1.06 | 1.17 | 1.46 | 0.61 | 0.03 | 0.01 | 0 |
| 2.95 | 1.24 | 0.57 | 1.55 | 1.55 | 1.50 | 1.02 | 0.43 | 0.12 | 0.01 | 0 |
| 3.05 | 1.42 | 0.55 | 1.89 | 1.96 | 1.70 | 0.85 | 0.36 | 0.16 | 0.09 | 0 |
| 3.15 | 1.24 | 0.55 | 1.98 | 1.90 | 1.85 | 0.69 | 0.30 | 0.51 | 0.21 | 0.02 |
| 3.25 | 1.07 | 0.60 | 1.90 | 2.04 | 1.84 | 0.63 | 0.24 | 0.84 | 0.42 | 0.14 |
| 3.35 | 0.98 | 0.66 | 1.87 | 1.98 | 1.76 | 0.56 | 0.29 | 0.88 | 0.72 | 0.34 |
| 3.45 | 0.93 | 0.69 | 1.55 | 2.03 | 1.72 | 0.54 | 0.24 | 1.75 | 1.19 | 0.47 |
| 3.55 | 0.94 | 0.73 | 1.51 | 1.98 | 1.60 | 0.56 | 0.29 | 1.29 | 1.85 | 1.32 |
| 3.65 | 1.02 | 0.76 | 1.39 | 1.76 | 1.44 | 0.49 | 0.28 | 1.93 | 2.33 | 1.74 |
| 3.75 | 0.85 | 0.84 | 1.15 | 1.76 | 1.23 | 0.55 | 0.32 | 2.11 | 2.52 | 2.47 |
| 3.85 | 0.85 | 0.93 | 1.22 | 1.44 | 1.13 | 0.58 | 0.37 | 1.58 | 2.56 | 2.31 |
| 3.95 | 0.83 | 0.93 | 1.07 | 1.39 | 1.07 | 0.59 | 0.41 | 1.83 | 2.40 | 1.95 |
| 4.05 | 0.80 | 1.06 | 1.06 | 1.18 | 0.95 | 0.64 | 0.52 | 1.65 | 2.09 | 1.95 |
| 4.15 | 0.75 | 1.12 | 1.01 | 1.12 | 0.92 | 0.72 | 0.69 | 1.46 | 1.92 | 1.55 |
| 4.25 | 0.73 | 1.15 | 0.89 | 0.99 | 0.87 | 0.75 | 0.72 | 1.23 | 1.68 | 1.67 |
| 4.35 | 0.68 | 1.18 | 0.89 | 0.95 | 0.88 | 0.83 | 0.79 | 1.17 | 1.48 | 1.11 |
| 4.45 | 0.74 | 1.22 | 0.82 | 0.75 | 0.91 | 0.94 | 0.99 | 0.89 | 1.51 | 1.13 |
| 4.55 | 0.76 | 1.18 | 0.80 | 0.75 | 0.82 | 0.98 | 1.11 | 1.04 | 1.31 | 1.04 |
| 4.65 | 0.82 | 1.26 | 0.71 | 0.73 | 0.85 | 1.09 | 1.15 | 0.77 | 1.05 | 1.00 |
| 4.75 | 0.83 | 1.22 | 0.78 | 0.65 | 0.83 | 1.19 | 1.39 | 0.76 | 0.97 | 0.68 |
| 4.85 | 0.85 | 1.19 | 0.75 | 0.60 | 0.76 | 1.22 | 1.37 | 0.87 | 0.89 | 0.58 |
| 4.95 | 0.89 | 1.21 | 0.76 | 0.65 | 0.80 | 1.25 | 1.44 | 0.78 | 0.74 | 0.43 |
| 5.05 | 0.91 | 1.15 | 0.76 | 0.77 | 0.80 | 1.25 | 1.36 | 0.68 | 0.66 | 0.39 |
| 5.15 | 0.98 | 1.17 | 0.83 | 0.70 | 0.81 | 1.22 | 1.40 | 0.67 | 0.63 | 0.37 |
| 5.25 | 0.94 | 1.07 | 0.73 | 0.76 | 0.78 | 1.27 | 1.44 | 0.78 | 0.63 | 0.42 |
| 5.35 | 1.07 | 1.05 | 0.90 | 0.80 | 0.78 | 1.30 | 1.37 | 0.70 | 0.61 | 0.41 |
| 5.45 | 1.12 | 1.00 | 0.82 | 0.80 | 0.85 | 1.25 | 1.23 | 0.61 | 0.64 | 0.42 |
| 5.55 | 1.10 | 0.98 | 0.88 | 0.84 | 0.86 | 1.28 | 1.19 | 0.62 | 0.62 | 0.53 |
| 5.65 | 1.01 | 1.02 | 0.94 | 0.91 | 0.96 | 1.18 | 1.11 | 0.78 | 0.67 | 0.56 |
| 5.75 | 1.09 | 0.94 | 0.99 | 1.00 | 0.99 | 1.11 | 1.04 | 0.79 | 0.74 | 0.56 |
| 5.85 | 1.13 | 0.92 | 0.97 | 0.98 | 1.03 | 1.08 | 1.04 | 0.87 | 0.75 | 0.73 |
| 5.95 | 1.03 | 0.90 | 1.11 | 1.12 | 1.09 | 1.01 | 0.97 | 0.81 | 0.84 | 0.84 |

At 2240 K:

| r (Å) | Li–Li | Li–O | Li–Sr | Li–Th | O–O | O–Sr | O–Th | Sr–Sr | Sr–Th | Th–Th |
| --- | --- | --- | --- | --- | --- | --- | --- | --- | --- | --- |
| 1.45 | 0 | 0.04 | 0 | 0 | 0 | 0 | 0 | 0 | 0 | 0 |
| 1.55 | 0 | 0.58 | 0 | 0 | 0 | 0 | 0 | 0 | 0 | 0 |
| 1.65 | 0 | 1.77 | 0 | 0 | 0 | 0 | 0 | 0 | 0 | 0 |
| 1.75 | 0.07 | 2.77 | 0 | 0 | 0 | 0 | 0 | 0 | 0 | 0 |
| 1.85 | 0.17 | 3.15 | 0 | 0 | 0 | 0.01 | 0.11 | 0 | 0 | 0 |
| 1.95 | 0.49 | 3.00 | 0 | 0 | 0 | 0.05 | 0.74 | 0 | 0 | 0 |
| 2.05 | 0.51 | 2.45 | 0 | 0 | 0 | 0.32 | 2.57 | 0 | 0 | 0 |
| 2.15 | 0.86 | 1.80 | 0 | 0 | 0 | 1.22 | 4.94 | 0 | 0 | 0 |
| 2.25 | 1.08 | 1.38 | 0.04 | 0 | 0.02 | 2.15 | 5.27 | 0 | 0 | 0 |
| 2.35 | 1.29 | 1.13 | 0.13 | 0.01 | 0.05 | 2.64 | 4.48 | 0 | 0 | 0 |
| 2.45 | 1.46 | 0.96 | 0.30 | 0.10 | 0.15 | 3.14 | 3.25 | 0 | 0 | 0 |
| 2.55 | 1.50 | 0.85 | 0.42 | 0.22 | 0.29 | 2.64 | 2.05 | 0 | 0 | 0 |
| 2.65 | 1.47 | 0.64 | 0.73 | 0.38 | 0.52 | 2.01 | 1.34 | 0.03 | 0 | 0 |
| 2.75 | 1.48 | 0.68 | 1.08 | 0.83 | 0.88 | 1.87 | 0.85 | 0 | 0 | 0 |
| 2.85 | 1.51 | 0.57 | 1.25 | 1.33 | 1.15 | 1.31 | 0.66 | 0.16 | 0 | 0 |
| 2.95 | 1.49 | 0.59 | 1.57 | 1.56 | 1.38 | 1.12 | 0.51 | 0.20 | 0.01 | 0 |
| 3.05 | 1.34 | 0.60 | 1.58 | 2.13 | 1.69 | 0.88 | 0.39 | 0.30 | 0.06 | 0 |
| 3.15 | 1.31 | 0.54 | 1.72 | 2.14 | 1.73 | 0.69 | 0.38 | 0.48 | 0.17 | 0 |
| 3.25 | 1.11 | 0.62 | 1.70 | 2.14 | 1.85 | 0.63 | 0.29 | 0.98 | 0.61 | 0.14 |
| 3.35 | 1.05 | 0.63 | 1.70 | 2.10 | 1.80 | 0.68 | 0.28 | 1.14 | 0.89 | 0.42 |
| 3.45 | 0.93 | 0.69 | 1.67 | 1.91 | 1.59 | 0.58 | 0.30 | 1.76 | 1.17 | 0.61 |
| 3.55 | 0.83 | 0.74 | 1.78 | 1.79 | 1.59 | 0.57 | 0.29 | 1.42 | 1.81 | 1.20 |
| 3.65 | 0.97 | 0.81 | 1.49 | 1.79 | 1.39 | 0.56 | 0.36 | 1.98 | 1.97 | 1.52 |
| 3.75 | 0.92 | 0.85 | 1.31 | 1.62 | 1.24 | 0.62 | 0.33 | 2.00 | 1.85 | 1.98 |
| 3.85 | 0.78 | 0.92 | 1.21 | 1.50 | 1.14 | 0.54 | 0.44 | 1.52 | 2.48 | 1.91 |
| 3.95 | 0.89 | 0.98 | 1.18 | 1.30 | 1.04 | 0.63 | 0.45 | 1.77 | 2.17 | 2.09 |
| 4.05 | 0.75 | 1.00 | 1.00 | 1.15 | 1.01 | 0.60 | 0.50 | 1.38 | 2.00 | 1.81 |
| 4.15 | 0.76 | 1.06 | 1.02 | 1.01 | 1.00 | 0.70 | 0.69 | 1.44 | 1.90 | 1.50 |
| 4.25 | 0.78 | 1.12 | 0.99 | 0.99 | 0.91 | 0.80 | 0.70 | 1.42 | 1.59 | 1.72 |
| 4.35 | 0.74 | 1.15 | 0.90 | 0.95 | 0.92 | 0.82 | 0.85 | 1.04 | 1.62 | 1.24 |
| 4.45 | 0.77 | 1.15 | 0.82 | 0.76 | 0.90 | 0.96 | 1.00 | 1.13 | 1.57 | 1.17 |
| 4.55 | 0.78 | 1.22 | 0.80 | 0.77 | 0.87 | 0.92 | 1.14 | 1.19 | 1.33 | 1.04 |
| 4.65 | 0.77 | 1.18 | 0.79 | 0.74 | 0.87 | 1.06 | 1.17 | 1.05 | 1.15 | 1.07 |
| 4.75 | 0.74 | 1.23 | 0.83 | 0.69 | 0.82 | 1.11 | 1.26 | 0.79 | 0.96 | 0.83 |
| 4.85 | 0.79 | 1.21 | 0.73 | 0.66 | 0.82 | 1.15 | 1.32 | 0.68 | 0.78 | 0.64 |
| 4.95 | 0.84 | 1.20 | 0.75 | 0.69 | 0.76 | 1.19 | 1.40 | 0.85 | 0.75 | 0.63 |
| 5.05 | 0.88 | 1.17 | 0.84 | 0.65 | 0.81 | 1.26 | 1.42 | 0.76 | 0.80 | 0.42 |
| 5.15 | 0.94 | 1.09 | 0.78 | 0.71 | 0.76 | 1.26 | 1.35 | 0.71 | 0.70 | 0.52 |
| 5.25 | 0.96 | 1.09 | 0.87 | 0.74 | 0.83 | 1.22 | 1.40 | 0.65 | 0.62 | 0.56 |
| 5.35 | 0.96 | 1.07 | 0.83 | 0.80 | 0.79 | 1.28 | 1.31 | 0.73 | 0.63 | 0.51 |
| 5.45 | 0.95 | 1.01 | 0.88 | 0.89 | 0.83 | 1.24 | 1.26 | 0.76 | 0.59 | 0.48 |
| 5.55 | 1.03 | 1.01 | 0.91 | 0.94 | 0.91 | 1.20 | 1.20 | 0.73 | 0.57 | 0.71 |
| 5.65 | 1.08 | 0.94 | 0.92 | 0.93 | 0.93 | 1.20 | 1.13 | 0.72 | 0.68 | 0.76 |
| 5.75 | 1.04 | 0.94 | 1.00 | 0.95 | 1.00 | 1.17 | 1.13 | 0.64 | 0.76 | 0.72 |
| 5.85 | 1.11 | 0.94 | 1.03 | 1.00 | 1.02 | 1.09 | 1.05 | 0.81 | 0.82 | 0.96 |
| 5.95 | 1.10 | 0.95 | 1.06 | 1.08 | 1.06 | 1.03 | 0.95 | 0.93 | 0.84 | 0.97 |

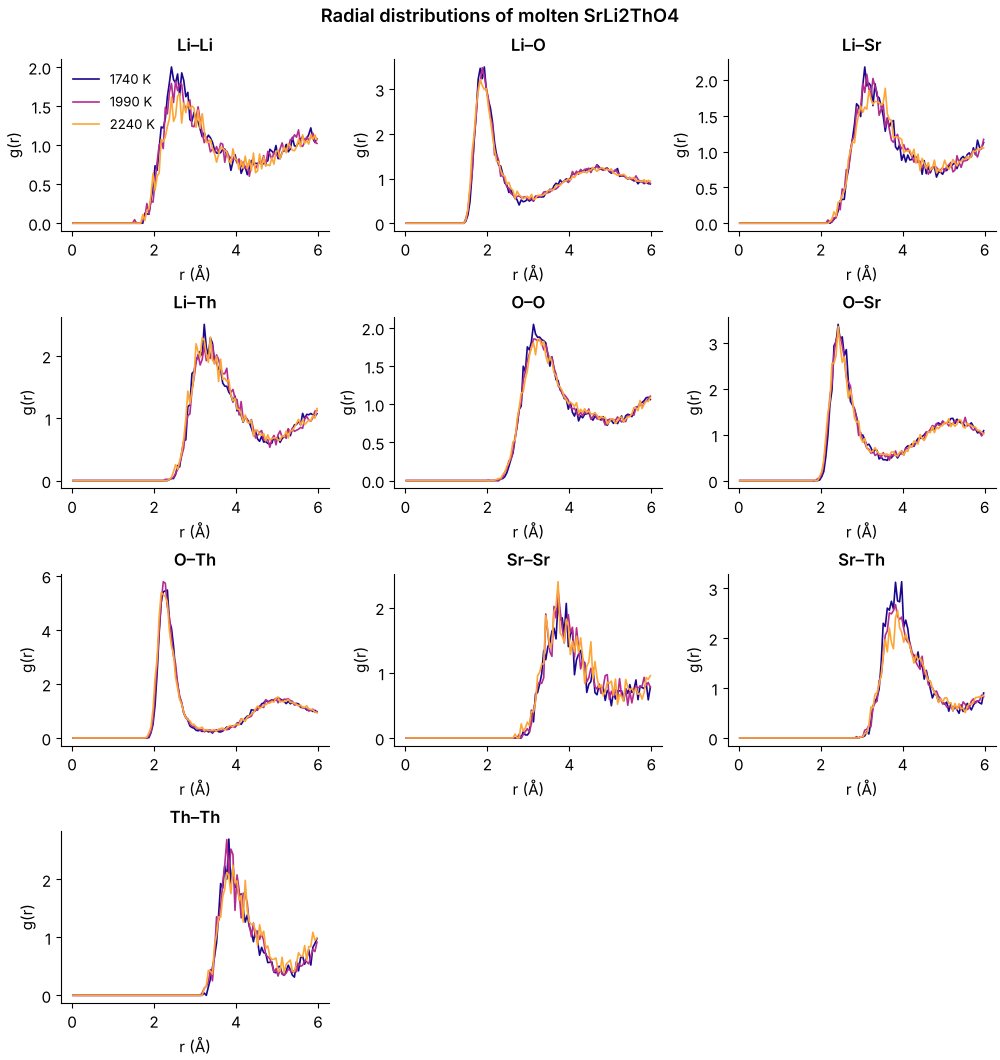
The radial distribution of each pair of elements in molten SrLi2ThO4, at 1740, 1990 and 2240 K.

The number of neighbours is the integral of 4πr²ρ g(r) out to the minimum after the first peak, on the finer steps. A peak under 0.8 doesn't count, and a pair is left out unless g(r), smoothed, then falls to under 1 and under 0.6 of the peak within the range gathered.

| T (K) | Pair | Peak (Å) | Height | Minimum (Å) | Of the second round the first | Of the first round the second |
| --- | --- | --- | --- | --- | --- | --- |
| 1740 | Li–Li | 2.43 | 2.0 | 4.25 | 4.94 | 4.94 |
| 1990 | Li–Li | 2.53 | 1.8 | 4.35 | 4.89 | 4.89 |
| 2240 | Li–Li | 2.62 | 1.7 | 4.50 | 5.09 | 5.09 |
| 1740 | Li–O | 1.93 | 3.5 | 2.85 | 3.60 | 1.80 |
| 1990 | Li–O | 1.88 | 3.5 | 3.05 | 3.80 | 1.90 |
| 2240 | Li–O | 1.83 | 3.2 | 3.15 | 3.96 | 1.98 |
| 1740 | Li–Sr | 3.08 | 2.2 | 4.90 | 3.68 | 7.36 |
| 1990 | Li–Sr | 3.12 | 2.1 | 4.65 | 3.17 | 6.34 |
| 2240 | Li–Sr | 3.18 | 1.9 | 4.90 | 3.52 | 7.04 |
| 1740 | Li–Th | 3.23 | 2.5 | 4.80 | 3.75 | 7.50 |
| 1990 | Li–Th | 3.43 | 2.2 | 4.85 | 3.71 | 7.42 |
| 2240 | Li–Th | 3.18 | 2.3 | 5.05 | 3.97 | 7.94 |
| 1740 | O–O | 3.12 | 2.0 | 5.00 | 15.36 | 15.36 |
| 1990 | O–O | 3.28 | 1.9 | 4.90 | 14.04 | 14.04 |
| 2240 | O–O | 3.23 | 1.8 | 5.15 | 15.60 | 15.60 |
| 1740 | O–Sr | 2.43 | 3.4 | 3.55 | 1.57 | 6.28 |
| 1990 | O–Sr | 2.43 | 3.1 | 3.70 | 1.58 | 6.31 |
| 2240 | O–Sr | 2.43 | 3.4 | 3.60 | 1.48 | 5.91 |
| 1740 | O–Th | 2.33 | 5.5 | 3.45 | 1.55 | 6.18 |
| 1990 | O–Th | 2.23 | 5.8 | 3.45 | 1.52 | 6.08 |
| 2240 | O–Th | 2.18 | 5.4 | 3.45 | 1.49 | 5.95 |
| 1740 | Sr–Sr | 3.73 | 2.1 | 5.05 | 3.58 | 3.58 |
| 1990 | Sr–Sr | 3.73 | 2.3 | 5.45 | 4.37 | 4.37 |
| 2240 | Sr–Sr | 3.73 | 2.4 | 5.25 | 4.06 | 4.06 |
| 1740 | Sr–Th | 3.98 | 3.1 | 5.40 | 5.45 | 5.45 |
| 1990 | Sr–Th | 3.83 | 2.7 | 5.35 | 4.90 | 4.90 |
| 2240 | Sr–Th | 3.88 | 2.6 | 5.55 | 5.01 | 5.01 |
| 1740 | Th–Th | 3.83 | 2.7 | 5.20 | 3.56 | 3.56 |
| 1990 | Th–Th | 3.78 | 2.7 | 5.15 | 3.58 | 3.58 |
| 2240 | Th–Th | 3.93 | 2.2 | 5.40 | 3.86 | 3.86 |

## Diffusion

The mean squared displacement of Li, in Å²:

| Time (ps) | 1740 K | 1990 K | 2240 K |
| --- | --- | --- | --- |
| 0.1 | 0.94 | 1.17 | 1.43 |
| 0.2 | 1.49 | 1.93 | 2.51 |
| 0.3 | 1.98 | 2.62 | 3.52 |
| 0.5 | 2.88 | 3.89 | 5.46 |
| 0.7 | 3.70 | 5.17 | 7.36 |
| 1.1 | 5.31 | 7.63 | 11.04 |
| 1.7 | 7.83 | 11.28 | 16.51 |
| 2.5 | 11.21 | 16.07 | 23.70 |
| 3.8 | 16.55 | 24.14 | 35.27 |
| 5.0 | 21.67 | 31.12 | 45.90 |
| 6.2 | 27.09 | 38.53 | 56.32 |
| 7.5 | 32.68 | 46.64 | 68.13 |
| 8.8 | 39.12 | 53.40 | 79.24 |
| 10.0 | 45.91 | 58.62 | 87.86 |

The mean squared displacement of O, in Å²:

| Time (ps) | 1740 K | 1990 K | 2240 K |
| --- | --- | --- | --- |
| 0.1 | 0.51 | 0.62 | 0.78 |
| 0.2 | 0.78 | 0.97 | 1.30 |
| 0.3 | 1.00 | 1.29 | 1.79 |
| 0.5 | 1.37 | 1.82 | 2.67 |
| 0.7 | 1.68 | 2.30 | 3.50 |
| 1.1 | 2.25 | 3.21 | 5.19 |
| 1.7 | 3.09 | 4.55 | 7.60 |
| 2.5 | 4.19 | 6.21 | 10.77 |
| 3.8 | 5.86 | 8.93 | 16.21 |
| 5.0 | 7.48 | 11.17 | 21.33 |
| 6.2 | 9.06 | 13.43 | 27.06 |
| 7.5 | 10.46 | 15.85 | 33.19 |
| 8.8 | 12.57 | 18.06 | 39.24 |
| 10.0 | 14.10 | 19.99 | 44.72 |

The mean squared displacement of Sr, in Å²:

| Time (ps) | 1740 K | 1990 K | 2240 K |
| --- | --- | --- | --- |
| 0.1 | 0.31 | 0.36 | 0.44 |
| 0.2 | 0.64 | 0.75 | 0.97 |
| 0.3 | 0.84 | 1.04 | 1.36 |
| 0.5 | 1.17 | 1.52 | 2.10 |
| 0.7 | 1.44 | 1.97 | 2.83 |
| 1.1 | 1.99 | 2.82 | 4.33 |
| 1.7 | 2.81 | 4.17 | 6.43 |
| 2.5 | 3.78 | 5.88 | 9.11 |
| 3.8 | 5.39 | 8.21 | 13.61 |
| 5.0 | 7.18 | 10.55 | 17.69 |
| 6.2 | 8.94 | 12.48 | 21.96 |
| 7.5 | 10.74 | 14.96 | 26.79 |
| 8.8 | 11.87 | 17.79 | 31.14 |
| 10.0 | 13.81 | 19.51 | 36.36 |

The mean squared displacement of Th, in Å²:

| Time (ps) | 1740 K | 1990 K | 2240 K |
| --- | --- | --- | --- |
| 0.1 | 0.13 | 0.15 | 0.18 |
| 0.2 | 0.32 | 0.37 | 0.47 |
| 0.3 | 0.44 | 0.53 | 0.72 |
| 0.5 | 0.57 | 0.77 | 1.12 |
| 0.7 | 0.69 | 0.97 | 1.49 |
| 1.1 | 0.91 | 1.36 | 2.25 |
| 1.7 | 1.27 | 1.92 | 3.39 |
| 2.5 | 1.68 | 2.63 | 5.09 |
| 3.8 | 2.37 | 3.71 | 7.64 |
| 5.0 | 3.01 | 4.77 | 9.91 |
| 6.2 | 3.83 | 5.75 | 12.43 |
| 7.5 | 4.68 | 6.60 | 15.55 |
| 8.8 | 5.34 | 7.65 | 18.87 |
| 10.0 | 6.07 | 8.08 | 20.85 |

D is a sixth of the slope between a tenth and four tenths of the run, with an error from resampling the atoms. The table has it in 10⁻⁵ cm²/s, which is a tenth of an Å²/ps.

| Element | 1740 K | 1990 K | 2240 K |
| --- | --- | --- | --- |
| Li | 7.63 ± 0.56 | 9.60 ± 1.09 | 14.41 ± 1.77 |
| O | 2.20 ± 0.25 | 3.06 ± 0.25 | 7.61 ± 0.67 |
| Sr | 2.22 ± 0.32 | 3.07 ± 0.53 | 5.99 ± 0.72 |
| Th | 0.99 ± 0.21 | 1.24 ± 0.26 | 3.59 ± 0.38 |

## Ionic conductivity

If the ions moved independently with their nominal charges, σ would be Σ N q² D / (V kT), which is 16.02 S/cm when q is in e, D in Å²/ps, V in Å³ and kT in eV. At 1740 K that is 16.02 × (32 × 1² × 0.7631 + 64 × 2² × 0.2197 + 16 × 2² × 0.2218 + 16 × 4² × 0.0990)/(2039 × 0.1499) = 6.30 S/cm. Ions that are bound in a complex move together and carry less. So the second value uses the growth of the squared total dipole, Σ q r, between 1 and 3 ps, in the place of 6 t Σ N q² D. Its error is from five blocks.

| T (K) | Independent (S/cm) | Dipole's growth over 6 t V (e²/Å ps) | Together (S/cm) |
| --- | --- | --- | --- |
| 1740 | 6.30 ± 0.46 | 6.34e-2 ± 2.04e-2 | 6.77 ± 2.18 |
| 1990 | 7.03 ± 0.45 | 7.31e-2 ± 3.13e-2 | 6.83 ± 2.93 |
| 2240 | 14.08 ± 0.80 | 1.97e-1 ± 4.26e-2 | 16.32 ± 3.54 |

## Viscosity

The viscosity is V/kT times the integral of a shear stress's correlation with itself. Five independent shear stresses were followed, each in two halves of the run, and the error is the standard error of those ten. The table has the integral in mPa s against its upper limit.

| Limit (ps) | 1740 K | 1990 K | 2240 K |
| --- | --- | --- | --- |
| 0.2 | 3.26 ± 0.27 | 2.21 ± 0.18 | 2.52 ± 0.14 |
| 0.4 | 4.69 ± 0.47 | 2.62 ± 0.36 | 3.26 ± 0.22 |
| 0.6 | 5.63 ± 0.67 | 3.12 ± 0.44 | 3.66 ± 0.31 |
| 0.8 | 6.39 ± 0.88 | 3.34 ± 0.58 | 3.51 ± 0.41 |
| 1.0 | 7.16 ± 1.11 | 3.29 ± 0.70 | 3.58 ± 0.52 |
| 1.2 | 7.64 ± 1.32 | 3.49 ± 0.79 | 3.47 ± 0.62 |
| 1.4 | 7.95 ± 1.57 | 3.64 ± 0.90 | 3.65 ± 0.60 |
| 1.6 | 8.14 ± 1.79 | 3.69 ± 0.98 | 3.62 ± 0.63 |
| 1.8 | 8.47 ± 2.02 | 3.79 ± 0.98 | 3.73 ± 0.57 |
| 2.0 | 8.84 ± 2.18 | 3.98 ± 0.97 | 3.84 ± 0.59 |
| 2.2 | 9.00 ± 2.37 | 4.16 ± 0.99 | 3.94 ± 0.56 |
| 2.4 | 9.22 ± 2.53 | 4.06 ± 1.10 | 4.10 ± 0.54 |
| 2.6 | 9.29 ± 2.69 | 4.31 ± 1.26 | 4.10 ± 0.53 |
| 2.8 | 9.40 ± 2.81 | 4.17 ± 1.45 | 3.98 ± 0.58 |
| 3.0 | 9.76 ± 2.96 | 3.83 ± 1.58 | 3.85 ± 0.67 |
| 3.2 | 10.03 ± 3.11 | 3.59 ± 1.64 | 3.78 ± 0.76 |
| 3.4 | 10.41 ± 3.25 | 3.40 ± 1.62 | 3.79 ± 0.85 |
| 3.6 | 10.97 ± 3.36 | 3.33 ± 1.63 | 3.84 ± 0.88 |
| 3.8 | 11.51 ± 3.46 | 3.31 ± 1.75 | 3.51 ± 0.90 |
| 4.0 | 11.89 ± 3.66 | 3.10 ± 1.87 | 3.26 ± 0.92 |

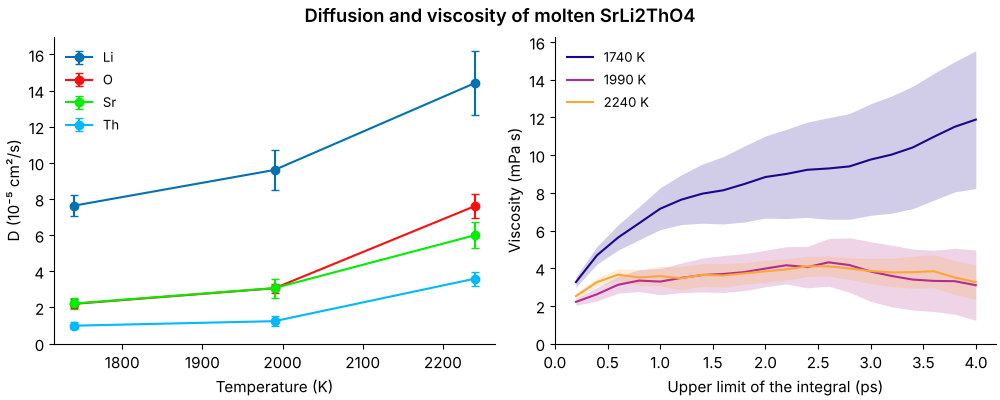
Each element's diffusion coefficient in molten SrLi2ThO4 against temperature (left), and the Green–Kubo integral of its shear stress with its standard error (right). Its noise grows with the limit, so a viscosity is read from the first stretch that rises by under 15%, if there is one, and leaves out any later drift.

Noise grows with the limit, so the value taken is the mean over the first stretch, from 0.6, 1, 1.4 or 2 ps to twice that, in which the integral rises by under 15%. Half that stretch's change is added to its error in quadrature. Failing such a stretch the last is used, and gives only a lower limit if the rise is larger than the error. At 1740 K it is 10.03 ± 3.31 mPa s, from 2 to 4 ps. At 1990 K it is 3.31 ± 0.65 mPa s, from 0.6 to 1.2 ps. At 2240 K it is 3.55 ± 0.47 mPa s, from 0.6 to 1.2 ps.

Further known sources of error: the dynamics' short sampling or drift.
